# Molecular dynamics: survival, melting and thermal motion: TlPPo3, polymorph S2

The nominal charges in TlPPo3 are Tl +1, P +5 and Po -2.

Classical molecular dynamics in the open learned potential PET-MAD (pet-mad-s v1.6.0), which learned r²SCAN, by velocity Verlet with stochastic rescaling of the velocities and of the cell, which sample the constant-temperature, constant-pressure ensemble. It asks whether the structure survives heat, where it melts, and how its atoms move. The nuclei are classical, which overstates the heat capacity and the expansion of light or stiffly bound atoms near room temperature, and understates their motion. The potential has no explicit electrons. The runs last tens of picoseconds in small boxes, so surviving them shows that nothing happens quickly, and says nothing of slow decomposition. PET-MAD has no spin–orbit coupling, and no bar covers that. The atomic mass is taken as 209 for Po, and the heat and damage of radioactive decay are left out.

## The box

Relaxed again in the learned potential PET-MAD, the cell has 40 atoms, with a = 6.560, b = 13.556 and c = 16.460 Å, α = 95.6°, β = 93.1° and γ = 103.1°. Its volume is 35.368 Å³ per atom, 2.2% more than in r²SCAN+rVV10. This is the smallest cell with its shortest edges, and all directions below refer to it.

| Atom | Element | x | y | z |
| --- | --- | --- | --- | --- |
| 1 | P | 0.3355 | 0.8548 | 0.0796 |
| 2 | P | 0.6093 | 0.2660 | 0.0195 |
| 3 | P | 0.4089 | 0.3554 | 0.0798 |
| 4 | P | 0.5383 | 0.7699 | 0.0149 |
| 5 | P | 0.8383 | 0.8565 | 0.0793 |
| 6 | P | 0.1087 | 0.2670 | 0.0174 |
| 7 | P | 0.9105 | 0.3573 | 0.0773 |
| 8 | P | 0.0360 | 0.7655 | 0.0203 |
| 9 | Tl | 0.2704 | 0.0521 | 0.8520 |
| 10 | Tl | 0.9279 | 0.5196 | 0.9416 |
| 11 | Tl | 0.2590 | 0.1117 | 0.6390 |
| 12 | Tl | 0.9626 | 0.6146 | 0.1525 |
| 13 | Tl | 0.4107 | 0.6240 | 0.6319 |
| 14 | Tl | 0.4227 | 0.5880 | 0.2642 |
| 15 | Tl | 0.3791 | 0.5585 | 0.8300 |
| 16 | Tl | 0.6944 | 0.0950 | 0.2607 |
| 17 | Po | 0.0548 | 0.3636 | 0.4429 |
| 18 | Po | 0.6740 | 0.6109 | 0.4536 |
| 19 | Po | 0.4741 | 0.3349 | 0.2507 |
| 20 | Po | 0.6329 | 0.2928 | 0.8458 |
| 21 | Po | 0.6756 | 0.3560 | 0.6688 |
| 22 | Po | 0.4787 | 0.0641 | 0.0502 |
| 23 | Po | 0.8274 | 0.8619 | 0.4471 |
| 24 | Po | 0.4555 | 0.1142 | 0.4509 |
| 25 | Po | 0.8213 | 0.8423 | 0.2485 |
| 26 | Po | 0.4842 | 0.8279 | 0.8396 |
| 27 | Po | 0.9402 | 0.8660 | 0.6615 |
| 28 | Po | 0.8521 | 0.5784 | 0.7443 |
| 29 | Po | 0.5510 | 0.3549 | 0.4430 |
| 30 | Po | 0.1668 | 0.6111 | 0.4427 |
| 31 | Po | 0.9807 | 0.3503 | 0.2480 |
| 32 | Po | 0.1359 | 0.2993 | 0.8437 |
| 33 | Po | 0.1739 | 0.3538 | 0.6644 |
| 34 | Po | 0.9789 | 0.0656 | 0.0476 |
| 35 | Po | 0.3241 | 0.8561 | 0.4448 |
| 36 | Po | 0.9517 | 0.1038 | 0.4569 |
| 37 | Po | 0.3254 | 0.8473 | 0.2507 |
| 38 | Po | 0.9731 | 0.8077 | 0.8368 |
| 39 | Po | 0.4474 | 0.8795 | 0.6639 |
| 40 | Po | 0.4722 | 0.5690 | 0.0452 |

It was repeated 3×1×1 times, which gives 120 atoms and a box 13.1 Å wide at its narrowest. The time step was 3 fs, set by the lightest atom.

## Heating until it flows

Three independent runs began at 100 K and were heated at 20 K/ps at zero pressure, with the cell free to change size and shape. The first run's table has every element. Each row is a mean over 2 ps. An element's order is the projection of its 20 strongest Bragg amplitudes on those of the crystal at rest, Re Σ F(hkl) F₀(hkl)* / Σ |F₀(hkl)|². Vibration lowers it gently, and melting takes it to 0. Its move is the mean squared shift, in Å², of its atoms' mean positions since two rows before. The order counts as lost from where its mean over the atoms stays under 0.25, which sliding layers or turning groups can bring about too. The box flows from where every element's move stays over 1.5 Å².

| T (K) | Enthalpy (meV/atom) | V (Å³/atom) | P order | Tl order | Po order | Mean order | P move | Tl move | Po move |
| --- | --- | --- | --- | --- | --- | --- | --- | --- | --- |
| 120 | 0.0 | 35.535 | 0.99 | 0.96 | 0.96 | 0.97 | 0.00 | 0.00 | 0.00 |
| 160 | 11.8 | 35.463 | 0.98 | 0.96 | 0.96 | 0.96 | 0.00 | 0.01 | 0.01 |
| 199 | 22.3 | 35.573 | 0.98 | 0.94 | 0.94 | 0.95 | 0.00 | 0.02 | 0.01 |
| 239 | 30.9 | 35.952 | 0.98 | 0.93 | 0.92 | 0.94 | 0.00 | 0.02 | 0.01 |
| 279 | 42.8 | 35.914 | 0.98 | 0.92 | 0.91 | 0.92 | 0.00 | 0.02 | 0.02 |
| 319 | 51.3 | 35.813 | 0.97 | 0.90 | 0.90 | 0.91 | 0.00 | 0.03 | 0.02 |
| 358 | 55.1 | 35.843 | 0.97 | 0.90 | 0.89 | 0.91 | 0.00 | 0.03 | 0.02 |
| 398 | 68.4 | 35.932 | 0.97 | 0.87 | 0.88 | 0.90 | 0.01 | 0.09 | 0.02 |
| 438 | 87.0 | 36.462 | 0.95 | 0.87 | 0.84 | 0.87 | 0.01 | 0.05 | 0.01 |
| 478 | 96.1 | 36.063 | 0.96 | 0.84 | 0.85 | 0.87 | 0.01 | 0.14 | 0.05 |
| 518 | 101.3 | 35.985 | 0.95 | 0.79 | 0.82 | 0.84 | 0.01 | 0.55 | 0.04 |
| 557 | 111.1 | 36.519 | 0.94 | 0.78 | 0.83 | 0.84 | 0.01 | 0.47 | 0.08 |
| 597 | 128.4 | 36.138 | 0.95 | 0.69 | 0.71 | 0.75 | 0.01 | 0.68 | 0.13 |
| 637 | 136.1 | 36.400 | 0.95 | 0.76 | 0.75 | 0.79 | 0.01 | 0.78 | 0.07 |
| 677 | 147.7 | 36.742 | 0.93 | 0.74 | 0.76 | 0.79 | 0.02 | 1.00 | 0.14 |
| 716 | 175.2 | 36.910 | 0.92 | 0.63 | 0.73 | 0.75 | 0.02 | 0.70 | 0.18 |
| 756 | 169.7 | 36.758 | 0.93 | 0.55 | 0.72 | 0.73 | 0.02 | 0.77 | 0.06 |
| 796 | 192.0 | 37.054 | 0.91 | 0.54 | 0.69 | 0.70 | 0.02 | 2.64 | 0.17 |
| 836 | 220.5 | 37.438 | 0.89 | 0.52 | 0.64 | 0.67 | 0.05 | 0.75 | 0.15 |
| 876 | 227.8 | 37.210 | 0.87 | 0.45 | 0.44 | 0.53 | 0.08 | 3.13 | 0.84 |
| 915 | 260.9 | 38.798 | 0.84 | 0.46 | 0.32 | 0.45 | 0.32 | 2.47 | 1.56 |
| 955 | 289.6 | 38.909 | 0.67 | 0.21 | 0.14 | 0.26 | 0.62 | 3.78 | 2.16 |
| 995 | 314.8 | 38.349 | 0.65 | 0.12 | 0.14 | 0.24 | 0.17 | 7.34 | 4.63 |
| 1035 | 348.3 | 39.438 | 0.55 | -0.04 | 0.04 | 0.12 | 0.93 | 7.00 | 10.12 |
| 1074 | 371.2 | 40.824 | 0.34 | 0.00 | 0.02 | 0.08 | 1.13 | 10.10 | 11.18 |
| 1114 | 416.9 | 41.428 | 0.34 | -0.01 | -0.02 | 0.06 | 4.11 | 15.15 | 15.48 |
| 1154 | 426.1 | 41.023 | 0.24 | 0.03 | 0.04 | 0.08 | 8.07 | 17.85 | 15.91 |
| 1194 | 430.7 | 41.501 | 0.15 | -0.01 | 0.02 | 0.04 | 8.09 | 17.43 | 18.13 |
| 1234 | 423.3 | 42.430 | 0.15 | 0.00 | 0.01 | 0.03 | 9.26 | 21.56 | 16.98 |
| 1273 | 433.5 | 42.433 | 0.05 | 0.00 | 0.02 | 0.02 | 9.28 | 25.03 | 18.00 |
| 1313 | 445.9 | 42.423 | -0.02 | -0.01 | -0.01 | -0.01 | 12.27 | 21.67 | 19.35 |

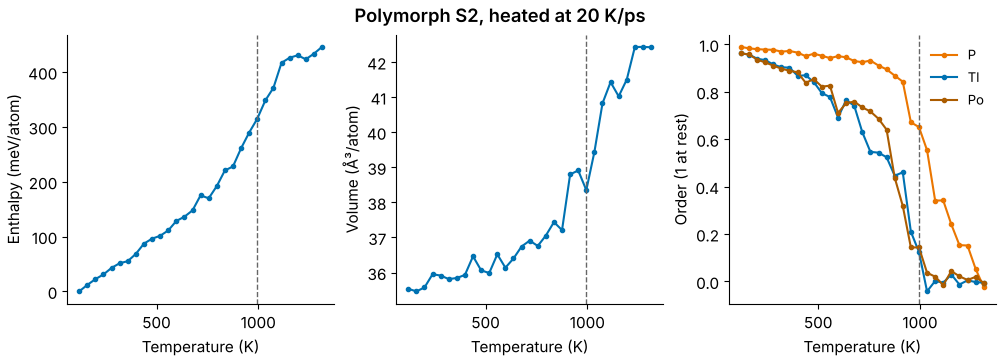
The enthalpy (from the first point), volume and each element's order as polymorph S2 is heated at 20 K/ps in the learned potential PET-MAD. The dashed line, at 995 K, is where the order's mean over the atoms falls under 0.25 for good.

Heated at 20 K/ps, the crystal lost its order at about 995 K, and all its atoms flowed from about 1114 K. A perfect crystal with no surface superheats at this rate, so it would melt below where it flowed.

Another run, with the order's mean over the atoms, and the least move among the elements:

| T (K) | Enthalpy (meV/atom) | V (Å³/atom) | Mean order | Move |
| --- | --- | --- | --- | --- |
| 120 | 0.0 | 35.453 | 0.97 | 0.00 |
| 160 | 10.8 | 35.681 | 0.95 | 0.00 |
| 199 | 21.3 | 35.635 | 0.94 | 0.00 |
| 239 | 32.8 | 35.763 | 0.94 | 0.00 |
| 279 | 38.1 | 35.689 | 0.92 | 0.00 |
| 319 | 57.1 | 36.142 | 0.90 | 0.01 |
| 358 | 66.9 | 36.236 | 0.90 | 0.00 |
| 398 | 72.3 | 36.174 | 0.90 | 0.01 |
| 438 | 87.1 | 36.203 | 0.87 | 0.01 |
| 478 | 94.7 | 36.152 | 0.84 | 0.01 |
| 518 | 100.4 | 36.327 | 0.86 | 0.01 |
| 557 | 121.0 | 36.982 | 0.83 | 0.02 |
| 597 | 127.9 | 37.126 | 0.80 | 0.02 |
| 637 | 153.1 | 37.105 | 0.78 | 0.02 |
| 677 | 166.1 | 37.078 | 0.75 | 0.02 |
| 716 | 174.5 | 37.068 | 0.72 | 0.03 |
| 756 | 198.2 | 37.277 | 0.58 | 0.04 |
| 796 | 210.9 | 37.774 | 0.58 | 0.03 |
| 836 | 215.7 | 37.552 | 0.61 | 0.06 |
| 876 | 242.5 | 38.399 | 0.45 | 0.07 |
| 915 | 255.4 | 37.737 | 0.45 | 0.11 |
| 955 | 303.9 | 38.156 | 0.27 | 0.19 |
| 995 | 335.7 | 38.762 | 0.20 | 0.23 |
| 1035 | 348.9 | 38.830 | 0.17 | 0.59 |
| 1074 | 352.4 | 39.216 | 0.09 | 1.61 |
| 1114 | 386.1 | 40.337 | 0.02 | 3.96 |
| 1154 | 415.0 | 40.141 | 0.01 | 7.18 |
| 1194 | 419.4 | 40.314 | 0.01 | 9.96 |
| 1234 | 434.8 | 41.169 | 0.01 | 11.34 |
| 1273 | 461.7 | 43.736 | 0.00 | 10.87 |

Another run, with the order's mean over the atoms, and the least move among the elements:

| T (K) | Enthalpy (meV/atom) | V (Å³/atom) | Mean order | Move |
| --- | --- | --- | --- | --- |
| 120 | 0.0 | 35.567 | 0.97 | 0.00 |
| 160 | 11.0 | 35.582 | 0.96 | 0.00 |
| 199 | 22.2 | 35.533 | 0.95 | 0.00 |
| 239 | 28.9 | 35.618 | 0.94 | 0.00 |
| 279 | 46.0 | 35.925 | 0.92 | 0.00 |
| 319 | 52.1 | 35.993 | 0.91 | 0.00 |
| 358 | 67.5 | 36.511 | 0.89 | 0.01 |
| 398 | 69.3 | 36.155 | 0.86 | 0.01 |
| 438 | 88.0 | 36.340 | 0.81 | 0.01 |
| 478 | 89.9 | 36.361 | 0.82 | 0.00 |
| 518 | 104.1 | 36.343 | 0.83 | 0.01 |
| 557 | 119.2 | 36.698 | 0.85 | 0.01 |
| 597 | 132.4 | 36.713 | 0.81 | 0.01 |
| 637 | 137.7 | 36.697 | 0.79 | 0.01 |
| 677 | 143.3 | 36.752 | 0.80 | 0.01 |
| 716 | 162.5 | 37.244 | 0.71 | 0.01 |
| 756 | 185.0 | 37.265 | 0.68 | 0.02 |
| 796 | 195.3 | 37.303 | 0.73 | 0.02 |
| 836 | 226.4 | 37.388 | 0.67 | 0.03 |
| 876 | 227.0 | 37.760 | 0.61 | 0.05 |
| 915 | 241.6 | 37.533 | 0.53 | 0.06 |
| 955 | 292.6 | 38.274 | 0.29 | 0.14 |
| 995 | 324.6 | 38.943 | 0.22 | 0.36 |
| 1035 | 336.6 | 38.620 | 0.20 | 0.34 |
| 1074 | 368.4 | 39.244 | 0.14 | 0.52 |
| 1114 | 367.7 | 39.575 | 0.09 | 1.00 |
| 1154 | 392.0 | 39.081 | 0.08 | 1.76 |
| 1194 | 408.2 | 39.558 | 0.05 | 3.23 |
| 1234 | 431.4 | 41.231 | 0.00 | 9.52 |
| 1273 | 429.7 | 40.820 | 0.01 | 11.99 |
| 1313 | 445.6 | 43.196 | 0.01 | 8.59 |
| 1353 | 451.6 | 42.282 | 0.03 | 13.00 |

Read in the same way, the runs give:

| Run | Order lost (K) | Flows (K) |
| --- | --- | --- |
| 1 | 995 | 1114 |
| 2 | 995 | 1074 |
| 3 | 995 | 1154 |

Over 3 independent heating runs the order was lost at 995 ± 20 K. That error is the runs' scatter, and leaves out the potential's own. It is the standard error of the mean, or half the step between rows if that is larger.

## The crystal beside its own melt

A second copy of the box was melted, and cooled to 800 K. That melt and the crystal were each followed there for 4 ps at zero pressure. The enthalpy is from the crystal at rest. Errors are from five blocks, and are doubled, since blocks so short are correlated.

|  | Enthalpy (meV/atom) | V (Å³/atom) |
| --- | --- | --- |
| Crystal | 221.4 ± 10.6 | 36.504 ± 0.633 |
| Melt | 353.7 ± 8.7 | 40.796 ± 0.242 |

So the heat of melting at that temperature is 353.7 − 221.4 = 132 ± 14 meV per atom, and the volume changes by 40.796/36.504 − 1 = 12%. A melt that is thick at that temperature may not have had time to settle, which those errors leave out.

A surface takes away the barrier to melting, so such a melt was stacked on a slab of the crystal 38.3 Å thick, cut across the a axis where that leaves the least dipole. That gave 360 atoms, 60.2 Å long, with two interfaces of 232 Å². Copies settled for 2 ps at each temperature and then ran for 20 ps at zero pressure. Melting takes up heat and freezing gives it out, so the enthalpy shows which side grows. The table has it in meV per atom, from the mean of each run's first three values.

| Time (ps) | 650 K | 730 K | 810 K | 890 K | 970 K | 1050 K |
| --- | --- | --- | --- | --- | --- | --- |
| 0.5 | 1.0 | -3.0 | -2.2 | 0.5 | -7.3 | -7.5 |
| 1.5 | -3.6 | 0.8 | 6.0 | -3.5 | -2.1 | 11.4 |
| 2.5 | 2.7 | 2.2 | -3.8 | 2.9 | 9.3 | -3.9 |
| 3.5 | 0.0 | 11.7 | 8.1 | -4.5 | 22.2 | 7.9 |
| 4.5 | -7.1 | 13.3 | 6.6 | 6.4 | 27.2 | 7.0 |
| 5.5 | -7.4 | 11.0 | 9.2 | 14.8 | 35.4 | 8.6 |
| 6.5 | -7.4 | 19.8 | 13.6 | 6.8 | 36.9 | 12.9 |
| 7.5 | -5.8 | 25.6 | 10.3 | 13.6 | 39.8 | 15.9 |
| 8.5 | -14.0 | 17.2 | 6.6 | 12.7 | 41.1 | 17.6 |
| 9.5 | -14.1 | 4.7 | 11.0 | 19.6 | 36.6 | 20.1 |
| 10.5 | -15.4 | 5.0 | 19.0 | 29.0 | 56.4 | 20.0 |
| 11.5 | -16.4 | 7.4 | 16.8 | 28.4 | 59.5 | 13.0 |
| 12.5 | -8.9 | 9.1 | 9.4 | 32.9 | 58.5 | 26.1 |
| 13.5 | -5.3 | 14.0 | 11.9 | 34.8 | 53.5 | 28.4 |
| 14.5 | -3.5 | 14.6 | 11.6 | 38.4 | 49.5 | 20.0 |
| 15.5 | -2.6 | 9.3 | 14.3 | 42.0 | 54.6 | 20.8 |
| 16.5 | -2.6 | 12.1 | 8.3 | 47.2 | 56.1 | 20.6 |
| 17.5 | -6.8 | 8.2 | 12.4 | 41.0 | 50.2 | 30.7 |
| 18.5 | -9.2 | 4.1 | 24.0 | 36.7 | 57.3 | 21.6 |
| 19.5 | -4.5 | 2.6 | 25.6 | 29.8 | 48.8 | 30.2 |

The mean of the last three values, over the heat of melting of 132 meV per atom, is the run's rise, which is about the share of the box that melted between those times. It misses what melted sooner, so it can be small in a hot run whose slab has gone. Its error is from the scatter between successive values, taken 1.6 times since they are correlated. The table also gives the share of each element's atoms in the slab that ended within 1.5 Å of where they began, and the share of the melt's atoms within 0.7 Å of the crystal's lattice, carried on beyond its faces, at the start and at the end. A run melts if its rise is over 6% and over twice its error. If instead no element kept 30% of its places, its slab counts as gone, by melting while it settled, provided that a colder run melted. Otherwise it has only left its places, as sliding would do too. It grows if half the melt ends on the lattice, or if the enthalpy fell by 6% and the share on the lattice rose by 10 points, since a cold melt also gives out heat by relaxing.

| T (K) | Rise (%) | P kept (%) | Tl kept (%) | Po kept (%) | Melt on the lattice (%) | Verdict |
| --- | --- | --- | --- | --- | --- | --- |
| 650 | -5 ± 3 | 100 | 46 | 85 | 2 to 2 | steady |
| 730 | 4 ± 4 | 31 | 10 | 24 | 2 to 2 | steady |
| 810 | 16 ± 4 | 75 | 23 | 33 | 4 to 2 | melts |
| 890 | 27 ± 4 | 33 | 6 | 6 | 2 to 4 | melts |
| 970 | 39 ± 5 | 2 | 0 | 1 | 2 to 2 | melts |
| 1050 | 21 ± 6 | 2 | 0 | 2 | 1 to 0 | melts |

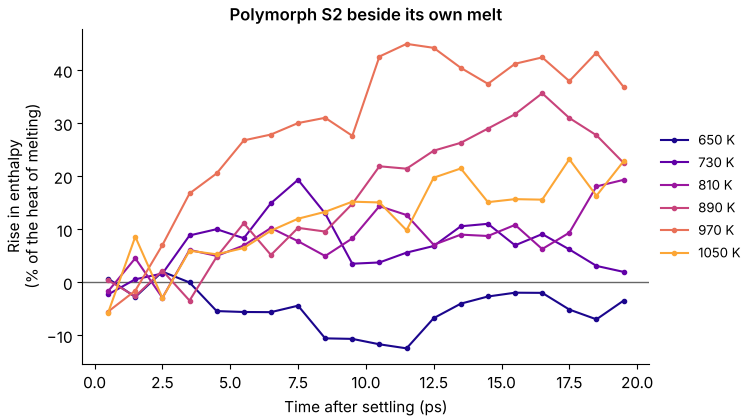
The enthalpy of a box of polymorph S2 and its melt against time, at 6 temperatures, from each run's start and as a share of the heat of melting. A rising line is melting, and a falling one is growth or a relaxing melt. A level line is a slab that neither melts nor grows, or one that has already gone.

Beside its own melt it melted from 810 K, and at 730 K did not clearly melt in 20 ps. It was never seen to grow, so the melting point may be well below 810 K, and below runs in which the slab stood. A complex crystal grows far more slowly than it melts, and a slab this thin can melt a little below the bulk. This is melting to a liquid of the same composition, and a real sample may first split into other compounds, which takes longer than any of these runs.

## Runs at fixed temperatures

Independent runs began from the crystal at rest. Each settled for 5 ps and was measured for 10 ps at zero pressure, and then ran for 10 ps in its mean cell with a weak thermostat, so that the vibrations are undisturbed. The temperatures were chosen from the runs above. The enthalpy is measured from the crystal at rest, and errors are from five blocks, taken 1.5 times since blocks so short are correlated.

| T set (K) | T found (K) | Enthalpy (meV/atom) | V (Å³/atom) | a (Å) | b (Å) | c (Å) | α (°) | β (°) | γ (°) |
| --- | --- | --- | --- | --- | --- | --- | --- | --- | --- |
| 300 | 293 | 76.4 ± 1.4 | 35.889 ± 0.110 | 6.587 ± 0.005 | 13.652 ± 0.043 | 16.570 ± 0.025 | 95.57 ± 0.40 | 93.81 ± 0.33 | 103.52 ± 0.40 |
| 400 | 402 | 107.0 ± 2.2 | 36.058 ± 0.023 | 6.589 ± 0.012 | 13.664 ± 0.021 | 16.624 ± 0.041 | 95.40 ± 0.30 | 94.37 ± 0.27 | 103.31 ± 0.47 |
| 525 | 510 | 138.0 ± 2.2 | 36.551 ± 0.116 | 6.619 ± 0.028 | 13.748 ± 0.052 | 16.658 ± 0.039 | 93.46 ± 0.35 | 93.64 ± 0.35 | 104.13 ± 0.52 |
| 650 | 663 | 184.5 ± 5.6 | 36.830 ± 0.116 | 6.629 ± 0.024 | 13.780 ± 0.036 | 16.813 ± 0.077 | 97.71 ± 0.96 | 90.82 ± 0.64 | 104.15 ± 0.19 |
| 750 | 742 | 216.8 ± 6.1 | 37.095 ± 0.159 | 6.649 ± 0.013 | 13.697 ± 0.086 | 16.709 ± 0.089 | 92.44 ± 0.58 | 90.27 ± 0.76 | 102.36 ± 1.01 |

A run that is still changing shows a drift. These are successive tenths of each measured stretch, as the enthalpy in meV per atom and V in Å³ per atom.

| Tenth | 300 K | 400 K | 525 K | 650 K | 750 K |
| --- | --- | --- | --- | --- | --- |
| 1 | 75.7, 35.857 | 101.9, 36.036 | 132.9, 36.918 | 197.6, 37.013 | 217.6, 36.774 |
| 2 | 76.8, 35.722 | 105.2, 36.113 | 132.5, 36.491 | 196.5, 36.425 | 207.7, 37.179 |
| 3 | 75.7, 35.678 | 104.9, 36.052 | 135.3, 36.406 | 185.7, 36.875 | 212.9, 37.298 |
| 4 | 76.6, 36.066 | 107.3, 35.946 | 141.2, 36.947 | 176.7, 37.176 | 216.4, 37.297 |
| 5 | 76.2, 35.964 | 110.3, 35.984 | 147.9, 36.732 | 177.3, 36.834 | 200.8, 37.289 |
| 6 | 77.0, 35.886 | 111.3, 36.106 | 136.6, 36.546 | 170.5, 36.846 | 220.0, 37.449 |
| 7 | 78.1, 36.133 | 106.8, 36.400 | 138.1, 36.154 | 177.3, 37.042 | 229.6, 37.062 |
| 8 | 80.9, 36.126 | 100.8, 35.918 | 139.8, 36.378 | 191.6, 36.885 | 237.6, 36.579 |
| 9 | 75.7, 35.955 | 108.1, 35.732 | 140.6, 36.363 | 190.1, 36.692 | 222.0, 36.747 |
| 10 | 72.2, 35.589 | 111.6, 36.255 | 134.5, 36.518 | 183.3, 36.625 | 207.4, 37.215 |

Straight lines were put through the runs at 300, 400, 525 and 650 K. They take the two coldest runs, and further ones for as long as the framework stands, no element diffuses and the relaxed frame stays within 3 meV per atom of the coldest's (below). A line's slope is Σ (T − T̄) y / Σ (T − T̄)², where T is the temperature found and Σ (T − T̄)² = 74766 K². With y = ln V, the volume's expansion is 5.554/74766 = 74 ± 11 × 10⁻⁶/K. The same for a, b and c gives 19 ± 10, 28 ± 10 and 38 ± 13 × 10⁻⁶/K. With y the enthalpy in meV, the heat capacity is 21853/74766 = 0.2923 meV/K per atom, or 3.39 ± 0.18 k. The errors are from the blocks' errors, or from the points' scatter about the line where that is larger. These are means over that range with classical nuclei, and a classical harmonic crystal has exactly 3 k.

## Whether it survives

The last frame of each run was relaxed at 0 K, cell and all. A crystal that only vibrated returns to its starting energy, one that gathered defects ends above it, and an end below it is a lower structure or distortion that this box can hold. The framework counts as standing if the order's mean over the atoms is over 0.2 and some element's is over 0.3.

| T (K) | P order | Tl order | Po order | Mean order | Relaxed energy (meV/atom) | Relaxed V (Å³/atom) | Atoms off their sites |
| --- | --- | --- | --- | --- | --- | --- | --- |
| 300 | 0.97 | 0.91 | 0.91 | 0.92 | -0.1 | 35.391 | 0 |
| 400 | 0.96 | 0.84 | 0.87 | 0.88 | -0.1 | 35.410 | 0 |
| 525 | 0.96 | 0.78 | 0.85 | 0.86 | 0.8 | 35.384 | 2 Tl |
| 650 | 0.93 | 0.58 | 0.72 | 0.73 | 0.7 | 35.337 | 6 Tl |
| 750 | 0.89 | 0.42 | 0.51 | 0.57 | 18.4 | 35.599 | 15 Tl, 17 Po |

The framework stood for 25 ps at 300, 400, 525, 650 and 750 K. Relaxed at 0 K, the last frame from 300 and 400 K returned to the starting structure. That from 750 K ended 18.4 meV per atom above the starting structure, with 32 atoms more than 0.7 Å from any starting site of their element, and 525 and 650 K gave a higher state too. Tl diffused through the standing framework at 750 K, with D = 7.5 × 10⁻⁶ cm²/s at 750 K. Most Tl atoms were at some time over 1 Å from their first site at 525 and 650 K, though no D was resolved. Wide swings, groups that turn or tilt, and a few hops can each do that. Most Po atoms were at some time over 1 Å from their first site at 750 K, though no D was resolved. Wide swings, groups that turn or tilt, and a few hops can each do that.

## Thermal motion

The atoms' paths were followed over the last 20 ps of each run.

The mean squared displacement of P, in Å²:

| Time (ps) | 300 K | 400 K | 525 K | 650 K | 750 K |
| --- | --- | --- | --- | --- | --- |
| 0.05 | 0.036 | 0.046 | 0.066 | 0.089 | 0.093 |
| 0.10 | 0.061 | 0.079 | 0.117 | 0.156 | 0.166 |
| 0.15 | 0.050 | 0.068 | 0.106 | 0.144 | 0.157 |
| 0.20 | 0.056 | 0.075 | 0.110 | 0.145 | 0.159 |
| 0.31 | 0.076 | 0.105 | 0.138 | 0.193 | 0.211 |
| 0.51 | 0.093 | 0.129 | 0.158 | 0.230 | 0.238 |
| 0.82 | 0.103 | 0.151 | 0.187 | 0.265 | 0.291 |
| 1.27 | 0.094 | 0.148 | 0.190 | 0.262 | 0.310 |
| 1.99 | 0.079 | 0.133 | 0.158 | 0.241 | 0.284 |
| 3.01 | 0.087 | 0.130 | 0.173 | 0.245 | 0.263 |
| 3.98 | 0.090 | 0.145 | 0.165 | 0.233 | 0.289 |
| 5.00 | 0.080 | 0.124 | 0.188 | 0.247 | 0.303 |
| 6.02 | 0.085 | 0.130 | 0.164 | 0.242 | 0.261 |
| 6.99 | 0.093 | 0.139 | 0.165 | 0.253 | 0.279 |
| 8.01 | 0.071 | 0.151 | 0.179 | 0.258 | 0.299 |

The mean squared displacement of Tl, in Å²:

| Time (ps) | 300 K | 400 K | 525 K | 650 K | 750 K |
| --- | --- | --- | --- | --- | --- |
| 0.05 | 0.010 | 0.014 | 0.017 | 0.022 | 0.026 |
| 0.10 | 0.037 | 0.053 | 0.062 | 0.082 | 0.094 |
| 0.15 | 0.078 | 0.111 | 0.129 | 0.171 | 0.195 |
| 0.20 | 0.126 | 0.181 | 0.210 | 0.279 | 0.317 |
| 0.31 | 0.227 | 0.330 | 0.382 | 0.514 | 0.583 |
| 0.51 | 0.377 | 0.568 | 0.660 | 0.925 | 1.066 |
| 0.82 | 0.467 | 0.736 | 0.870 | 1.301 | 1.576 |
| 1.27 | 0.424 | 0.752 | 0.962 | 1.500 | 2.043 |
| 1.99 | 0.349 | 0.699 | 1.010 | 1.746 | 2.562 |
| 3.01 | 0.346 | 0.674 | 1.110 | 2.054 | 3.093 |
| 3.98 | 0.386 | 0.724 | 1.293 | 2.273 | 3.808 |
| 5.00 | 0.362 | 0.716 | 1.448 | 2.644 | 4.330 |
| 6.02 | 0.372 | 0.745 | 1.577 | 2.953 | 4.788 |
| 6.99 | 0.386 | 0.770 | 1.718 | 3.069 | 4.950 |
| 8.01 | 0.373 | 0.798 | 1.958 | 3.226 | 5.195 |

The mean squared displacement of Po, in Å²:

| Time (ps) | 300 K | 400 K | 525 K | 650 K | 750 K |
| --- | --- | --- | --- | --- | --- |
| 0.05 | 0.010 | 0.013 | 0.016 | 0.022 | 0.024 |
| 0.10 | 0.034 | 0.047 | 0.059 | 0.077 | 0.086 |
| 0.15 | 0.068 | 0.093 | 0.116 | 0.151 | 0.168 |
| 0.20 | 0.102 | 0.140 | 0.175 | 0.229 | 0.256 |
| 0.31 | 0.156 | 0.212 | 0.267 | 0.357 | 0.402 |
| 0.51 | 0.192 | 0.261 | 0.330 | 0.466 | 0.559 |
| 0.82 | 0.215 | 0.292 | 0.376 | 0.540 | 0.702 |
| 1.27 | 0.213 | 0.319 | 0.415 | 0.593 | 0.859 |
| 1.99 | 0.176 | 0.304 | 0.368 | 0.612 | 1.018 |
| 3.01 | 0.166 | 0.277 | 0.336 | 0.623 | 1.125 |
| 3.98 | 0.204 | 0.308 | 0.391 | 0.629 | 1.315 |
| 5.00 | 0.190 | 0.307 | 0.421 | 0.675 | 1.500 |
| 6.02 | 0.169 | 0.317 | 0.369 | 0.666 | 1.577 |
| 6.99 | 0.194 | 0.326 | 0.399 | 0.682 | 1.707 |
| 8.01 | 0.176 | 0.331 | 0.426 | 0.691 | 1.763 |

U is the variance of an atom's position along one direction, for the atoms that kept to one site, with their mean position over each picosecond within 1 Å of it, and B = 8π²U is the thermal factor that diffraction would measure. Their errors are from the scatter among copies of one site, and from how far the run was off its temperature, and are doubled, since the copies don't move independently. The counts and the furthest move compare an atom's mean position in the last picosecond with that in the first, so they leave out vibration and fast turning. D is a sixth of the slope of the mean squared displacement, between a tenth and four tenths of the run. It is resolved if it's over three times its error, from resampling the atoms, and ten atoms went beyond 2 Å, or if it's over twice its error and five went beyond 6 Å. The element then diffuses if two went beyond 6 Å, and otherwise D is an upper limit. Short of that, it changes place if any atom went beyond 2 Å, and strays if over a quarter of its atoms didn't keep to one site. Otherwise it vibrates, off its site if half its atoms ended over 0.5 Å from any.

| T (K) | Element | Atoms | Kept one site | Median from a site (Å) | U (Å²) | B (Å²) | Over 2 Å | Over 6 Å | Furthest (Å) | D (cm²/s) | Verdict |
| --- | --- | --- | --- | --- | --- | --- | --- | --- | --- | --- | --- |
| 300 | P | 24 | 24 | 0.07 | 0.0144 ± 0.0009 | 1.13 ± 0.07 | 0 | 0 | 0.2 | not resolved | vibrates |
| 300 | Tl | 24 | 23 | 0.20 | 0.0585 ± 0.0053 | 4.62 ± 0.42 | 0 | 0 | 0.7 | not resolved | vibrates |
| 300 | Po | 72 | 71 | 0.13 | 0.0296 ± 0.0017 | 2.34 ± 0.13 | 0 | 0 | 0.3 | not resolved | vibrates |
| 400 | P | 24 | 24 | 0.10 | 0.0220 ± 0.0012 | 1.73 ± 0.09 | 0 | 0 | 0.4 | not resolved | vibrates |
| 400 | Tl | 24 | 16 | 0.23 | 0.0936 ± 0.0045 | 7.39 ± 0.35 | 0 | 0 | 1.7 | not resolved | strays |
| 400 | Po | 72 | 67 | 0.15 | 0.0433 ± 0.0015 | 3.42 ± 0.12 | 0 | 0 | 1.6 | not resolved | vibrates |
| 525 | P | 24 | 24 | 0.09 | 0.0278 ± 0.0018 | 2.19 ± 0.14 | 0 | 0 | 0.3 | not resolved | vibrates |
| 525 | Tl | 24 | 11 | 0.25 | 0.0936 ± 0.0097 | 7.39 ± 0.77 | 3 | 1 | 6.5 | not resolved | changes place |
| 525 | Po | 72 | 69 | 0.18 | 0.0581 ± 0.0035 | 4.59 ± 0.28 | 0 | 0 | 0.8 | not resolved | vibrates |
| 650 | P | 24 | 24 | 0.30 | 0.0406 ± 0.0025 | 3.21 ± 0.19 | 0 | 0 | 0.6 | not resolved | vibrates |
| 650 | Tl | 24 | 6 | 0.40 | 0.1646 ± 0.0071 | 12.99 ± 0.56 | 6 | 1 | 6.3 | not resolved | changes place |
| 650 | Po | 72 | 50 | 0.35 | 0.0780 ± 0.0041 | 6.16 ± 0.33 | 0 | 0 | 1.2 | not resolved | strays |
| 750 | P | 24 | 24 | 0.31 | 0.0475 ± 0.0017 | 3.75 ± 0.13 | 0 | 0 | 0.6 | not resolved | vibrates |
| 750 | Tl | 24 | 0 | 1.44 | none | none | 15 | 2 | 6.7 | 7.48e-6 ± 2.02e-6 | diffuses |
| 750 | Po | 72 | 24 | 0.44 | 0.0860 ± 0.0043 | 6.79 ± 0.34 | 9 | 0 | 5.8 | not resolved | changes place |

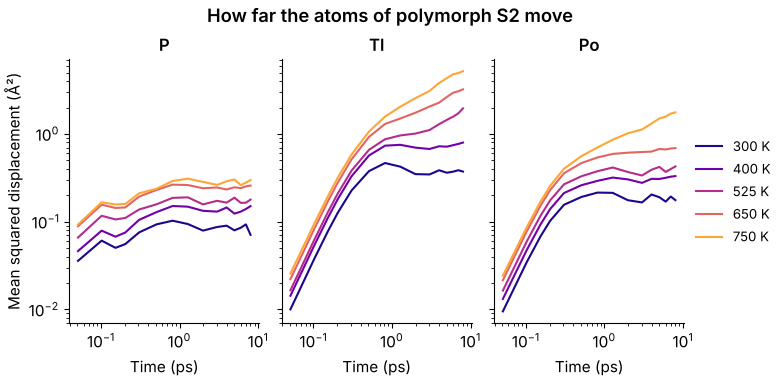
Each element's mean squared displacement against time in polymorph S2, with no defects put in. A level line is bounded motion, such as vibration or a group's turning, and one that keeps rising is hopping, diffusion or the sliding of layers or chains.

## Radial distributions

g(r) is the density of one element's atoms at a distance r from another's, over their mean density. It was gathered in the mean cell in steps of 0.05 Å, and is printed in steps of 0.1 Å from the first that isn't empty.

At 300 K:

| r (Å) | P–P | P–Tl | P–Po | Tl–Tl | Tl–Po | Po–Po |
| --- | --- | --- | --- | --- | --- | --- |
| 2.05 | 1.33 | 0 | 0 | 0 | 0 | 0 |
| 2.15 | 27.41 | 0 | 0 | 0 | 0 | 0 |
| 2.25 | 27.85 | 0 | 0 | 0 | 0 | 0 |
| 2.35 | 2.19 | 0 | 0 | 0 | 0 | 0 |
| 2.45 | 0.08 | 0 | 0 | 0 | 0 | 0 |
| 2.55 | 0 | 0 | 0.16 | 0 | 0 | 0 |
| 2.65 | 0 | 0 | 0.93 | 0 | 0 | 0 |
| 2.75 | 0 | 0.03 | 2.03 | 0 | 0 | 0 |
| 2.85 | 0 | 0.12 | 2.47 | 0 | 0 | 0.04 |
| 2.95 | 0 | 0.49 | 1.84 | 0 | 0 | 0.57 |
| 3.05 | 0.51 | 0.64 | 1.31 | 0.10 | 0.03 | 1.73 |
| 3.15 | 3.33 | 0.79 | 0.65 | 0.29 | 0.33 | 2.93 |
| 3.25 | 9.87 | 0.94 | 0.36 | 1.08 | 1.08 | 3.53 |
| 3.35 | 9.22 | 1.00 | 0.11 | 1.65 | 2.28 | 3.08 |
| 3.45 | 2.98 | 0.82 | 0.03 | 2.12 | 3.59 | 1.87 |
| 3.55 | 0.34 | 0.70 | 0.02 | 2.73 | 3.64 | 1.12 |
| 3.65 | 0 | 0.77 | 0.03 | 2.96 | 3.09 | 0.64 |
| 3.75 | 0 | 1.22 | 0.19 | 1.76 | 2.79 | 0.25 |
| 3.85 | 0 | 1.32 | 0.60 | 1.71 | 1.96 | 0.18 |
| 3.95 | 0 | 1.50 | 1.51 | 1.29 | 1.63 | 0.13 |
| 4.05 | 0 | 1.51 | 2.41 | 0.61 | 1.28 | 0.16 |
| 4.15 | 0 | 1.48 | 2.83 | 0.53 | 0.96 | 0.37 |
| 4.25 | 0 | 1.57 | 2.85 | 0.50 | 0.97 | 0.60 |
| 4.35 | 0 | 1.40 | 2.45 | 0.43 | 0.90 | 1.01 |
| 4.45 | 0 | 1.60 | 1.87 | 0.19 | 0.86 | 1.46 |
| 4.55 | 0 | 1.37 | 1.36 | 0.09 | 0.95 | 1.75 |
| 4.65 | 0 | 1.62 | 1.01 | 0.11 | 0.91 | 1.93 |
| 4.75 | 0 | 1.89 | 0.58 | 0.09 | 0.95 | 2.00 |
| 4.85 | 0.02 | 1.87 | 0.32 | 0.02 | 0.86 | 1.62 |
| 4.95 | 0.44 | 2.17 | 0.19 | 0 | 0.86 | 1.23 |
| 5.05 | 2.48 | 2.20 | 0.10 | 0.02 | 0.71 | 0.93 |
| 5.15 | 4.74 | 2.20 | 0.03 | 0 | 0.81 | 0.78 |
| 5.25 | 2.53 | 2.02 | 0.02 | 0.02 | 0.80 | 0.77 |
| 5.35 | 0.67 | 1.72 | 0.02 | 0.07 | 0.72 | 0.70 |
| 5.45 | 0.35 | 1.75 | 0.03 | 0.11 | 0.87 | 0.74 |
| 5.55 | 0.85 | 1.54 | 0.03 | 0.09 | 0.90 | 0.71 |
| 5.65 | 1.00 | 1.36 | 0.05 | 0.21 | 0.94 | 0.69 |
| 5.75 | 1.27 | 1.47 | 0.16 | 0.37 | 0.90 | 0.71 |
| 5.85 | 0.61 | 1.20 | 0.34 | 0.38 | 0.95 | 0.60 |
| 5.95 | 0.36 | 1.22 | 0.71 | 0.75 | 0.85 | 0.56 |

At 400 K:

| r (Å) | P–P | P–Tl | P–Po | Tl–Tl | Tl–Po | Po–Po |
| --- | --- | --- | --- | --- | --- | --- |
| 2.05 | 2.23 | 0 | 0 | 0 | 0 | 0 |
| 2.15 | 26.08 | 0 | 0 | 0 | 0 | 0 |
| 2.25 | 28.29 | 0 | 0 | 0 | 0 | 0 |
| 2.35 | 2.35 | 0 | 0 | 0 | 0 | 0 |
| 2.45 | 0.16 | 0 | 0.01 | 0 | 0 | 0 |
| 2.55 | 0 | 0 | 0.27 | 0 | 0 | 0 |
| 2.65 | 0 | 0 | 1.15 | 0 | 0 | 0 |
| 2.75 | 0 | 0 | 1.84 | 0 | 0 | 0 |
| 2.85 | 0 | 0.12 | 2.31 | 0 | 0 | 0.14 |
| 2.95 | 0.05 | 0.55 | 1.68 | 0 | 0.01 | 0.58 |
| 3.05 | 0.77 | 0.66 | 1.30 | 0.31 | 0.13 | 1.88 |
| 3.15 | 3.99 | 0.70 | 0.78 | 0.58 | 0.52 | 2.79 |
| 3.25 | 8.53 | 1.16 | 0.32 | 1.27 | 1.39 | 3.22 |
| 3.35 | 8.43 | 0.51 | 0.19 | 1.49 | 2.13 | 2.73 |
| 3.45 | 3.83 | 0.76 | 0.05 | 1.93 | 3.12 | 2.06 |
| 3.55 | 0.73 | 0.74 | 0.04 | 2.73 | 3.40 | 1.29 |
| 3.65 | 0 | 0.94 | 0.13 | 1.98 | 3.00 | 0.69 |
| 3.75 | 0 | 0.95 | 0.33 | 1.57 | 2.42 | 0.40 |
| 3.85 | 0 | 1.27 | 0.79 | 1.58 | 2.32 | 0.26 |
| 3.95 | 0 | 1.44 | 1.61 | 1.13 | 1.81 | 0.18 |
| 4.05 | 0 | 1.49 | 2.13 | 0.90 | 1.24 | 0.19 |
| 4.15 | 0 | 1.60 | 2.75 | 0.86 | 1.08 | 0.35 |
| 4.25 | 0 | 1.46 | 2.69 | 0.61 | 0.92 | 0.63 |
| 4.35 | 0 | 1.45 | 2.38 | 0.40 | 0.87 | 1.06 |
| 4.45 | 0 | 1.36 | 1.80 | 0.27 | 0.86 | 1.33 |
| 4.55 | 0 | 1.75 | 1.40 | 0.23 | 1.04 | 1.66 |
| 4.65 | 0 | 1.74 | 1.07 | 0.04 | 0.84 | 1.89 |
| 4.75 | 0 | 1.75 | 0.58 | 0.11 | 0.93 | 1.82 |
| 4.85 | 0.08 | 1.85 | 0.31 | 0.06 | 0.80 | 1.67 |
| 4.95 | 0.70 | 2.05 | 0.26 | 0.02 | 0.79 | 1.32 |
| 5.05 | 2.74 | 2.20 | 0.08 | 0.07 | 0.86 | 1.09 |
| 5.15 | 3.30 | 1.99 | 0.05 | 0.04 | 0.83 | 0.91 |
| 5.25 | 2.92 | 1.98 | 0.04 | 0.19 | 0.82 | 0.75 |
| 5.35 | 1.04 | 1.83 | 0.03 | 0.25 | 0.82 | 0.70 |
| 5.45 | 0.50 | 1.53 | 0.03 | 0.24 | 0.88 | 0.69 |
| 5.55 | 0.70 | 1.53 | 0.04 | 0.33 | 0.87 | 0.65 |
| 5.65 | 1.02 | 1.45 | 0.09 | 0.39 | 0.87 | 0.63 |
| 5.75 | 1.26 | 1.40 | 0.17 | 0.42 | 0.95 | 0.65 |
| 5.85 | 0.60 | 1.44 | 0.36 | 0.78 | 0.98 | 0.64 |
| 5.95 | 0.39 | 1.37 | 0.60 | 0.66 | 0.91 | 0.59 |

At 525 K:

| r (Å) | P–P | P–Tl | P–Po | Tl–Tl | Tl–Po | Po–Po |
| --- | --- | --- | --- | --- | --- | --- |
| 2.05 | 2.97 | 0 | 0 | 0 | 0 | 0 |
| 2.15 | 25.78 | 0 | 0 | 0 | 0 | 0 |
| 2.25 | 24.62 | 0 | 0 | 0 | 0 | 0 |
| 2.35 | 5.83 | 0 | 0 | 0 | 0 | 0 |
| 2.45 | 0.41 | 0 | 0.07 | 0 | 0 | 0 |
| 2.55 | 0 | 0 | 0.42 | 0 | 0 | 0 |
| 2.65 | 0 | 0 | 1.09 | 0 | 0 | 0 |
| 2.75 | 0 | 0.03 | 2.08 | 0 | 0 | 0.01 |
| 2.85 | 0.06 | 0.18 | 1.79 | 0 | 0 | 0.18 |
| 2.95 | 0.16 | 0.08 | 1.69 | 0 | 0 | 0.81 |
| 3.05 | 0.52 | 0.75 | 1.24 | 0.16 | 0.21 | 1.82 |
| 3.15 | 4.33 | 0.80 | 0.82 | 0.73 | 0.54 | 2.63 |
| 3.25 | 7.52 | 0.82 | 0.44 | 1.24 | 1.41 | 3.04 |
| 3.35 | 7.39 | 0.71 | 0.24 | 1.76 | 2.43 | 2.53 |
| 3.45 | 4.62 | 1.00 | 0.10 | 1.67 | 2.78 | 1.85 |
| 3.55 | 1.35 | 0.67 | 0.13 | 1.88 | 3.14 | 1.36 |
| 3.65 | 0.48 | 0.96 | 0.15 | 2.58 | 2.68 | 0.85 |
| 3.75 | 0.03 | 0.86 | 0.37 | 2.25 | 2.37 | 0.57 |
| 3.85 | 0 | 1.14 | 0.84 | 1.77 | 1.98 | 0.27 |
| 3.95 | 0 | 0.95 | 1.43 | 1.25 | 1.67 | 0.27 |
| 4.05 | 0 | 1.46 | 2.08 | 0.95 | 1.39 | 0.34 |
| 4.15 | 0 | 1.22 | 2.36 | 0.99 | 1.12 | 0.47 |
| 4.25 | 0 | 1.57 | 2.50 | 0.70 | 1.15 | 0.66 |
| 4.35 | 0 | 1.61 | 2.37 | 0.56 | 1.04 | 1.05 |
| 4.45 | 0 | 1.70 | 1.97 | 0.34 | 0.93 | 1.30 |
| 4.55 | 0 | 1.82 | 1.53 | 0.42 | 0.98 | 1.61 |
| 4.65 | 0 | 1.77 | 1.08 | 0.34 | 1.02 | 1.70 |
| 4.75 | 0 | 1.87 | 0.75 | 0.30 | 0.96 | 1.60 |
| 4.85 | 0.12 | 2.13 | 0.50 | 0.25 | 0.92 | 1.49 |
| 4.95 | 0.81 | 2.02 | 0.27 | 0.36 | 0.94 | 1.44 |
| 5.05 | 2.22 | 1.95 | 0.15 | 0.21 | 0.90 | 1.03 |
| 5.15 | 3.12 | 1.69 | 0.10 | 0.22 | 0.97 | 0.94 |
| 5.25 | 2.77 | 1.82 | 0.04 | 0.16 | 0.80 | 0.86 |
| 5.35 | 1.41 | 1.73 | 0.03 | 0.20 | 0.78 | 0.78 |
| 5.45 | 0.74 | 1.57 | 0.04 | 0.18 | 0.91 | 0.78 |
| 5.55 | 0.94 | 1.79 | 0.06 | 0.35 | 0.78 | 0.64 |
| 5.65 | 0.87 | 1.37 | 0.08 | 0.29 | 0.89 | 0.71 |
| 5.75 | 0.89 | 1.43 | 0.16 | 0.35 | 0.87 | 0.65 |
| 5.85 | 0.75 | 1.34 | 0.36 | 0.40 | 0.86 | 0.64 |
| 5.95 | 0.60 | 1.21 | 0.64 | 0.68 | 0.87 | 0.58 |

At 650 K:

| r (Å) | P–P | P–Tl | P–Po | Tl–Tl | Tl–Po | Po–Po |
| --- | --- | --- | --- | --- | --- | --- |
| 2.05 | 3.65 | 0 | 0 | 0 | 0 | 0 |
| 2.15 | 22.22 | 0 | 0 | 0 | 0 | 0 |
| 2.25 | 25.62 | 0 | 0 | 0 | 0 | 0 |
| 2.35 | 6.33 | 0 | 0 | 0 | 0 | 0 |
| 2.45 | 1.56 | 0 | 0.07 | 0 | 0 | 0 |
| 2.55 | 0.23 | 0 | 0.78 | 0 | 0 | 0 |
| 2.65 | 0 | 0 | 1.29 | 0 | 0 | 0 |
| 2.75 | 0.07 | 0.03 | 2.00 | 0 | 0 | 0.03 |
| 2.85 | 0 | 0.15 | 1.66 | 0 | 0 | 0.36 |
| 2.95 | 0.33 | 0.62 | 1.50 | 0 | 0.07 | 1.04 |
| 3.05 | 1.73 | 0.34 | 0.97 | 0.37 | 0.30 | 2.02 |
| 3.15 | 3.83 | 0.54 | 0.73 | 0.69 | 0.95 | 2.30 |
| 3.25 | 6.42 | 0.92 | 0.46 | 1.62 | 1.42 | 2.40 |
| 3.35 | 6.36 | 0.65 | 0.25 | 1.44 | 2.19 | 2.29 |
| 3.45 | 4.73 | 0.88 | 0.18 | 1.44 | 2.54 | 1.71 |
| 3.55 | 1.98 | 0.71 | 0.16 | 1.85 | 3.05 | 1.29 |
| 3.65 | 0.99 | 1.03 | 0.42 | 2.27 | 2.46 | 0.77 |
| 3.75 | 0.14 | 0.96 | 0.68 | 1.46 | 2.14 | 0.72 |
| 3.85 | 0 | 1.27 | 1.14 | 1.26 | 2.02 | 0.46 |
| 3.95 | 0 | 1.07 | 1.50 | 1.22 | 1.88 | 0.53 |
| 4.05 | 0 | 1.06 | 1.95 | 1.22 | 1.51 | 0.53 |
| 4.15 | 0 | 1.32 | 2.17 | 0.97 | 1.33 | 0.79 |
| 4.25 | 0 | 1.46 | 2.23 | 0.89 | 1.10 | 0.96 |
| 4.35 | 0 | 1.46 | 2.14 | 0.65 | 1.11 | 1.18 |
| 4.45 | 0 | 1.84 | 1.89 | 0.54 | 0.99 | 1.28 |
| 4.55 | 0.02 | 1.67 | 1.42 | 0.33 | 0.98 | 1.47 |
| 4.65 | 0 | 1.31 | 1.06 | 0.25 | 1.09 | 1.42 |
| 4.75 | 0.02 | 1.59 | 0.86 | 0.37 | 0.97 | 1.46 |
| 4.85 | 0.43 | 1.73 | 0.49 | 0.37 | 1.02 | 1.29 |
| 4.95 | 0.88 | 1.71 | 0.33 | 0.26 | 0.87 | 1.34 |
| 5.05 | 2.09 | 1.89 | 0.21 | 0.29 | 0.88 | 0.98 |
| 5.15 | 2.52 | 1.51 | 0.13 | 0.24 | 0.84 | 0.91 |
| 5.25 | 2.52 | 1.62 | 0.10 | 0.34 | 0.87 | 0.77 |
| 5.35 | 1.52 | 1.88 | 0.06 | 0.22 | 0.78 | 0.79 |
| 5.45 | 1.15 | 1.87 | 0.04 | 0.33 | 0.86 | 0.74 |
| 5.55 | 0.78 | 1.39 | 0.06 | 0.44 | 0.96 | 0.65 |
| 5.65 | 0.99 | 1.42 | 0.15 | 0.41 | 0.86 | 0.64 |
| 5.75 | 0.74 | 1.41 | 0.24 | 0.55 | 0.92 | 0.61 |
| 5.85 | 0.84 | 1.33 | 0.42 | 0.74 | 0.81 | 0.63 |
| 5.95 | 0.58 | 1.51 | 0.62 | 0.74 | 0.87 | 0.61 |

At 750 K:

| r (Å) | P–P | P–Tl | P–Po | Tl–Tl | Tl–Po | Po–Po |
| --- | --- | --- | --- | --- | --- | --- |
| 2.05 | 4.24 | 0 | 0 | 0 | 0 | 0 |
| 2.15 | 21.87 | 0 | 0 | 0 | 0 | 0 |
| 2.25 | 25.06 | 0 | 0 | 0 | 0 | 0 |
| 2.35 | 7.82 | 0 | 0 | 0 | 0 | 0 |
| 2.45 | 0.91 | 0 | 0.11 | 0 | 0 | 0 |
| 2.55 | 0.15 | 0 | 0.65 | 0 | 0 | 0 |
| 2.65 | 0 | 0 | 1.36 | 0 | 0 | 0 |
| 2.75 | 0 | 0.16 | 1.69 | 0 | 0.01 | 0.09 |
| 2.85 | 0.06 | 0.18 | 1.90 | 0.06 | 0.01 | 0.29 |
| 2.95 | 0.50 | 0.36 | 1.41 | 0.11 | 0.16 | 1.28 |
| 3.05 | 1.42 | 0.63 | 1.02 | 0.26 | 0.30 | 1.97 |
| 3.15 | 3.65 | 0.52 | 0.65 | 0.54 | 1.13 | 2.15 |
| 3.25 | 5.35 | 0.79 | 0.38 | 1.07 | 1.67 | 2.44 |
| 3.35 | 6.72 | 0.79 | 0.28 | 1.45 | 2.29 | 1.97 |
| 3.45 | 5.10 | 0.88 | 0.30 | 1.45 | 2.53 | 1.65 |
| 3.55 | 2.43 | 0.60 | 0.22 | 1.36 | 2.59 | 1.32 |
| 3.65 | 1.11 | 1.03 | 0.38 | 1.37 | 2.38 | 0.93 |
| 3.75 | 0.21 | 1.03 | 0.73 | 1.23 | 2.09 | 0.78 |
| 3.85 | 0 | 0.81 | 1.15 | 1.40 | 1.76 | 0.55 |
| 3.95 | 0 | 1.15 | 1.56 | 1.46 | 1.58 | 0.58 |
| 4.05 | 0 | 1.20 | 1.89 | 1.08 | 1.51 | 0.69 |
| 4.15 | 0 | 1.24 | 2.07 | 1.11 | 1.20 | 0.78 |
| 4.25 | 0 | 1.45 | 1.93 | 1.01 | 1.25 | 0.92 |
| 4.35 | 0 | 1.52 | 2.18 | 0.72 | 1.14 | 1.22 |
| 4.45 | 0 | 1.50 | 1.89 | 0.82 | 1.00 | 1.35 |
| 4.55 | 0 | 1.49 | 1.30 | 0.71 | 1.06 | 1.31 |
| 4.65 | 0 | 1.67 | 1.28 | 0.68 | 1.03 | 1.36 |
| 4.75 | 0.04 | 1.62 | 0.74 | 0.76 | 0.95 | 1.33 |
| 4.85 | 0.38 | 1.78 | 0.62 | 0.61 | 0.98 | 1.29 |
| 4.95 | 0.78 | 1.71 | 0.34 | 0.42 | 0.95 | 1.25 |
| 5.05 | 1.79 | 1.78 | 0.27 | 0.52 | 0.97 | 1.03 |
| 5.15 | 2.76 | 1.61 | 0.23 | 0.45 | 0.95 | 1.03 |
| 5.25 | 2.63 | 1.71 | 0.16 | 0.50 | 0.85 | 0.90 |
| 5.35 | 1.58 | 1.58 | 0.15 | 0.43 | 0.85 | 0.78 |
| 5.45 | 1.13 | 1.48 | 0.11 | 0.66 | 1.00 | 0.72 |
| 5.55 | 0.93 | 1.47 | 0.12 | 0.51 | 0.87 | 0.67 |
| 5.65 | 1.08 | 1.37 | 0.21 | 0.45 | 0.79 | 0.65 |
| 5.75 | 0.79 | 1.12 | 0.32 | 0.51 | 0.82 | 0.65 |
| 5.85 | 0.66 | 1.29 | 0.46 | 0.61 | 0.82 | 0.64 |
| 5.95 | 0.52 | 1.23 | 0.57 | 0.68 | 0.84 | 0.62 |

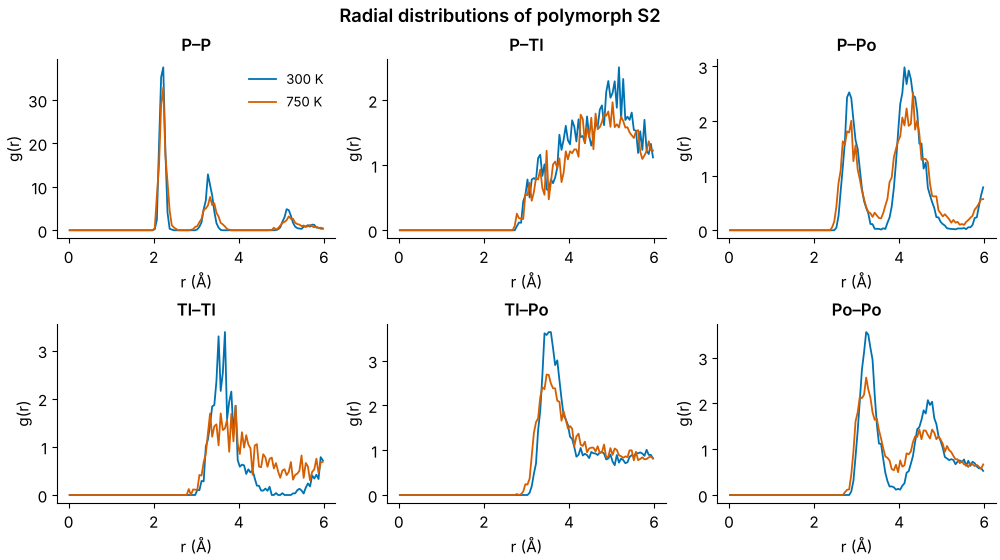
The radial distribution of each pair of elements in polymorph S2, at 300 and 750 K.

The number of neighbours is the integral of 4πr²ρ g(r) out to the minimum after the first peak, on the finer steps. A peak under 0.8 doesn't count, and a pair is left out unless g(r), smoothed, then falls to under 1 and under 0.6 of the peak within the range gathered.

| T (K) | Pair | Peak (Å) | Height | Minimum (Å) | Of the second round the first | Of the first round the second |
| --- | --- | --- | --- | --- | --- | --- |
| 300 | P–P | 2.23 | 37.5 | 2.60 | 2.00 | 2.00 |
| 400 | P–P | 2.23 | 38.8 | 2.65 | 2.00 | 2.00 |
| 525 | P–P | 2.18 | 31.0 | 2.60 | 2.00 | 2.00 |
| 650 | P–P | 2.23 | 32.0 | 2.85 | 2.00 | 2.00 |
| 750 | P–P | 2.23 | 32.8 | 2.70 | 2.00 | 2.00 |
| 300 | P–Po | 2.83 | 2.5 | 3.60 | 1.75 | 0.58 |
| 400 | P–Po | 2.88 | 2.4 | 3.55 | 1.74 | 0.58 |
| 525 | P–Po | 2.78 | 2.2 | 3.55 | 1.75 | 0.58 |
| 650 | P–Po | 2.78 | 2.1 | 3.50 | 1.69 | 0.56 |
| 750 | P–Po | 2.88 | 2.0 | 3.55 | 1.69 | 0.56 |
| 300 | Tl–Tl | 3.68 | 3.4 | 5.20 | 1.75 | 1.75 |
| 400 | Tl–Tl | 3.53 | 2.8 | 4.95 | 1.73 | 1.73 |
| 525 | Tl–Tl | 3.62 | 2.7 | 5.30 | 2.15 | 2.15 |
| 650 | Tl–Tl | 3.58 | 2.4 | 5.15 | 2.01 | 2.01 |
| 750 | Tl–Tl | 3.58 | 1.7 | 5.35 | 2.38 | 2.38 |
| 300 | Tl–Po | 3.53 | 3.6 | 5.35 | 11.07 | 3.69 |
| 400 | Tl–Po | 3.58 | 3.5 | 4.90 | 9.00 | 3.00 |
| 525 | Tl–Po | 3.53 | 3.3 | 5.35 | 11.09 | 3.70 |
| 650 | Tl–Po | 3.53 | 3.1 | 5.35 | 11.09 | 3.70 |
| 750 | Tl–Po | 3.48 | 2.7 | 5.75 | 13.17 | 4.39 |
| 300 | Po–Po | 3.23 | 3.6 | 4.00 | 3.68 | 3.68 |
| 400 | Po–Po | 3.28 | 3.3 | 4.00 | 3.73 | 3.73 |
| 525 | Po–Po | 3.23 | 3.1 | 4.00 | 3.69 | 3.69 |
| 650 | Po–Po | 3.28 | 2.5 | 3.90 | 3.45 | 3.45 |
| 750 | Po–Po | 3.23 | 2.6 | 3.90 | 3.45 | 3.45 |

## Vibrational spectra

Each element's spectrum is the power of the Fourier transform of its velocities, in overlapping windows of 4 ps, with the frequencies corrected for the time step. For comparison the 360 harmonic modes of the same box were found at 0 K by finite displacements, up to 13.8 THz, and 2 of them are imaginary, down to 0.32i THz. Those are counted as real here. The difference between the two is from expansion and anharmonic motion.

The spectrum of P in 1/THz, smoothed by a Gaussian of σ = 0.15 THz, up to 15.9 THz and without the empty rows:

| THz | Harmonic | 300 K | 400 K | 525 K | 650 K | 750 K |
| --- | --- | --- | --- | --- | --- | --- |
| 0.12 | 0.004 | 0.003 | 0.005 | 0.004 | 0.005 | 0.008 |
| 0.38 | 0.010 | 0.010 | 0.014 | 0.012 | 0.013 | 0.014 |
| 0.62 | 0.019 | 0.018 | 0.022 | 0.017 | 0.019 | 0.017 |
| 0.88 | 0.022 | 0.022 | 0.023 | 0.018 | 0.023 | 0.019 |
| 1.12 | 0.018 | 0.020 | 0.019 | 0.019 | 0.023 | 0.021 |
| 1.38 | 0.016 | 0.018 | 0.019 | 0.019 | 0.021 | 0.022 |
| 1.62 | 0.017 | 0.019 | 0.024 | 0.020 | 0.021 | 0.026 |
| 1.88 | 0.019 | 0.023 | 0.028 | 0.027 | 0.021 | 0.033 |
| 2.12 | 0.032 | 0.023 | 0.028 | 0.032 | 0.024 | 0.036 |
| 2.38 | 0.016 | 0.027 | 0.031 | 0.038 | 0.041 | 0.037 |
| 2.62 | 0.025 | 0.032 | 0.039 | 0.043 | 0.048 | 0.040 |
| 2.88 | 0.022 | 0.029 | 0.038 | 0.044 | 0.043 | 0.045 |
| 3.12 | 0.016 | 0.031 | 0.039 | 0.057 | 0.053 | 0.050 |
| 3.38 | 0.040 | 0.047 | 0.050 | 0.080 | 0.072 | 0.068 |
| 3.62 | 0.106 | 0.070 | 0.063 | 0.098 | 0.094 | 0.103 |
| 3.88 | 0.111 | 0.089 | 0.084 | 0.111 | 0.124 | 0.140 |
| 4.12 | 0.096 | 0.110 | 0.133 | 0.155 | 0.159 | 0.190 |
| 4.38 | 0.146 | 0.152 | 0.211 | 0.241 | 0.214 | 0.221 |
| 4.62 | 0.242 | 0.190 | 0.227 | 0.223 | 0.225 | 0.184 |
| 4.88 | 0.230 | 0.155 | 0.168 | 0.137 | 0.160 | 0.139 |
| 5.12 | 0.068 | 0.108 | 0.134 | 0.114 | 0.123 | 0.122 |
| 5.38 | 0.125 | 0.115 | 0.137 | 0.140 | 0.131 | 0.131 |
| 5.62 | 0.175 | 0.138 | 0.152 | 0.162 | 0.134 | 0.151 |
| 5.88 | 0.150 | 0.146 | 0.167 | 0.170 | 0.139 | 0.153 |
| 6.12 | 0.131 | 0.154 | 0.172 | 0.169 | 0.142 | 0.153 |
| 6.38 | 0.205 | 0.158 | 0.153 | 0.133 | 0.130 | 0.141 |
| 6.62 | 0.141 | 0.153 | 0.137 | 0.109 | 0.116 | 0.111 |
| 6.88 | 0.212 | 0.161 | 0.136 | 0.116 | 0.110 | 0.089 |
| 7.12 | 0.202 | 0.143 | 0.118 | 0.119 | 0.099 | 0.076 |
| 7.38 | 0.044 | 0.091 | 0.084 | 0.091 | 0.078 | 0.064 |
| 7.62 | 0.002 | 0.048 | 0.050 | 0.049 | 0.052 | 0.054 |
| 7.88 | 0.000 | 0.024 | 0.029 | 0.027 | 0.032 | 0.041 |
| 8.12 | 0.000 | 0.012 | 0.018 | 0.020 | 0.025 | 0.027 |
| 8.38 | 0.000 | 0.008 | 0.012 | 0.018 | 0.020 | 0.017 |
| 8.62 | 0.000 | 0.005 | 0.008 | 0.014 | 0.014 | 0.013 |
| 8.88 | 0.000 | 0.004 | 0.006 | 0.010 | 0.010 | 0.012 |
| 9.12 | 0.000 | 0.003 | 0.005 | 0.007 | 0.009 | 0.010 |
| 9.38 | 0.000 | 0.002 | 0.003 | 0.006 | 0.010 | 0.009 |
| 9.62 | 0.000 | 0.002 | 0.003 | 0.006 | 0.011 | 0.010 |
| 9.88 | 0.000 | 0.002 | 0.004 | 0.007 | 0.013 | 0.012 |
| 10.12 | 0.000 | 0.003 | 0.005 | 0.009 | 0.018 | 0.015 |
| 10.38 | 0.000 | 0.003 | 0.007 | 0.012 | 0.028 | 0.023 |
| 10.62 | 0.000 | 0.006 | 0.013 | 0.019 | 0.041 | 0.043 |
| 10.88 | 0.000 | 0.016 | 0.026 | 0.041 | 0.061 | 0.073 |
| 11.12 | 0.000 | 0.040 | 0.073 | 0.077 | 0.092 | 0.086 |
| 11.38 | 0.019 | 0.080 | 0.122 | 0.111 | 0.133 | 0.100 |
| 11.62 | 0.141 | 0.130 | 0.157 | 0.141 | 0.168 | 0.146 |
| 11.88 | 0.126 | 0.182 | 0.167 | 0.165 | 0.163 | 0.168 |
| 12.12 | 0.139 | 0.244 | 0.151 | 0.163 | 0.125 | 0.146 |
| 12.38 | 0.291 | 0.236 | 0.141 | 0.116 | 0.091 | 0.107 |
| 12.62 | 0.314 | 0.144 | 0.114 | 0.072 | 0.070 | 0.073 |
| 12.88 | 0.175 | 0.075 | 0.066 | 0.049 | 0.049 | 0.050 |
| 13.12 | 0.017 | 0.058 | 0.034 | 0.032 | 0.034 | 0.039 |
| 13.38 | 0.004 | 0.066 | 0.028 | 0.023 | 0.026 | 0.030 |
| 13.62 | 0.046 | 0.058 | 0.027 | 0.018 | 0.018 | 0.018 |
| 13.88 | 0.056 | 0.035 | 0.018 | 0.014 | 0.014 | 0.010 |
| 14.12 | 0.006 | 0.018 | 0.012 | 0.009 | 0.009 | 0.007 |
| 14.38 | 0.000 | 0.008 | 0.009 | 0.006 | 0.006 | 0.006 |
| 14.62 | 0.000 | 0.004 | 0.005 | 0.003 | 0.004 | 0.004 |
| 14.88 | 0.000 | 0.002 | 0.002 | 0.002 | 0.003 | 0.003 |
| 15.12 | 0.000 | 0.001 | 0.001 | 0.002 | 0.003 | 0.002 |
| 15.38 | 0.000 | 0.001 | 0.001 | 0.002 | 0.002 | 0.002 |
| 15.62 | 0.000 | 0.000 | 0.001 | 0.002 | 0.002 | 0.002 |
| 15.88 | 0.000 | 0.001 | 0.001 | 0.002 | 0.002 | 0.002 |

The spectrum of Tl in 1/THz, smoothed by a Gaussian of σ = 0.15 THz, up to 15.9 THz and without the empty rows:

| THz | Harmonic | 300 K | 400 K | 525 K | 650 K | 750 K |
| --- | --- | --- | --- | --- | --- | --- |
| 0.12 | 0.089 | 0.124 | 0.185 | 0.211 | 0.271 | 0.349 |
| 0.38 | 0.381 | 0.397 | 0.460 | 0.454 | 0.523 | 0.503 |
| 0.62 | 0.627 | 0.640 | 0.686 | 0.658 | 0.699 | 0.609 |
| 0.88 | 0.748 | 0.689 | 0.688 | 0.679 | 0.652 | 0.597 |
| 1.12 | 0.651 | 0.594 | 0.582 | 0.581 | 0.492 | 0.506 |
| 1.38 | 0.465 | 0.464 | 0.450 | 0.440 | 0.375 | 0.398 |
| 1.62 | 0.391 | 0.387 | 0.319 | 0.321 | 0.297 | 0.298 |
| 1.88 | 0.327 | 0.287 | 0.221 | 0.236 | 0.223 | 0.207 |
| 2.12 | 0.191 | 0.180 | 0.153 | 0.149 | 0.150 | 0.135 |
| 2.38 | 0.076 | 0.105 | 0.090 | 0.079 | 0.087 | 0.086 |
| 2.62 | 0.020 | 0.048 | 0.044 | 0.044 | 0.047 | 0.053 |
| 2.88 | 0.005 | 0.022 | 0.023 | 0.026 | 0.028 | 0.032 |
| 3.12 | 0.001 | 0.012 | 0.013 | 0.015 | 0.019 | 0.020 |
| 3.38 | 0.001 | 0.007 | 0.008 | 0.010 | 0.012 | 0.013 |
| 3.62 | 0.001 | 0.005 | 0.006 | 0.006 | 0.008 | 0.009 |
| 3.88 | 0.001 | 0.003 | 0.004 | 0.005 | 0.006 | 0.006 |
| 4.12 | 0.001 | 0.002 | 0.003 | 0.003 | 0.004 | 0.005 |
| 4.38 | 0.001 | 0.002 | 0.002 | 0.002 | 0.003 | 0.003 |
| 4.62 | 0.001 | 0.001 | 0.001 | 0.002 | 0.002 | 0.002 |
| 4.88 | 0.001 | 0.001 | 0.001 | 0.001 | 0.002 | 0.002 |
| 5.12 | 0.000 | 0.001 | 0.001 | 0.001 | 0.001 | 0.001 |
| 5.38 | 0.000 | 0.000 | 0.001 | 0.001 | 0.001 | 0.001 |
| 5.62 | 0.000 | 0.000 | 0.001 | 0.001 | 0.001 | 0.001 |
| 5.88 | 0.000 | 0.000 | 0.000 | 0.000 | 0.000 | 0.001 |

The spectrum of Po in 1/THz, smoothed by a Gaussian of σ = 0.15 THz, up to 15.9 THz and without the empty rows:

| THz | Harmonic | 300 K | 400 K | 525 K | 650 K | 750 K |
| --- | --- | --- | --- | --- | --- | --- |
| 0.12 | 0.053 | 0.049 | 0.061 | 0.045 | 0.081 | 0.135 |
| 0.38 | 0.161 | 0.153 | 0.158 | 0.140 | 0.194 | 0.239 |
| 0.62 | 0.272 | 0.277 | 0.276 | 0.263 | 0.324 | 0.341 |
| 0.88 | 0.384 | 0.384 | 0.388 | 0.383 | 0.433 | 0.428 |
| 1.12 | 0.460 | 0.475 | 0.496 | 0.507 | 0.497 | 0.494 |
| 1.38 | 0.556 | 0.546 | 0.556 | 0.565 | 0.526 | 0.507 |
| 1.62 | 0.586 | 0.571 | 0.524 | 0.552 | 0.518 | 0.455 |
| 1.88 | 0.535 | 0.499 | 0.446 | 0.495 | 0.439 | 0.381 |
| 2.12 | 0.381 | 0.370 | 0.362 | 0.365 | 0.315 | 0.292 |
| 2.38 | 0.229 | 0.248 | 0.258 | 0.230 | 0.215 | 0.208 |
| 2.62 | 0.168 | 0.157 | 0.175 | 0.159 | 0.142 | 0.150 |
| 2.88 | 0.113 | 0.102 | 0.115 | 0.106 | 0.087 | 0.102 |
| 3.12 | 0.042 | 0.057 | 0.058 | 0.055 | 0.056 | 0.065 |
| 3.38 | 0.008 | 0.026 | 0.029 | 0.031 | 0.038 | 0.040 |
| 3.62 | 0.005 | 0.016 | 0.019 | 0.020 | 0.025 | 0.025 |
| 3.88 | 0.004 | 0.011 | 0.012 | 0.014 | 0.017 | 0.017 |
| 4.12 | 0.003 | 0.009 | 0.009 | 0.011 | 0.013 | 0.013 |
| 4.38 | 0.003 | 0.007 | 0.007 | 0.009 | 0.010 | 0.010 |
| 4.62 | 0.003 | 0.005 | 0.006 | 0.007 | 0.008 | 0.008 |
| 4.88 | 0.003 | 0.004 | 0.004 | 0.005 | 0.006 | 0.006 |
| 5.12 | 0.001 | 0.003 | 0.004 | 0.004 | 0.005 | 0.005 |
| 5.38 | 0.002 | 0.002 | 0.003 | 0.003 | 0.004 | 0.004 |
| 5.62 | 0.002 | 0.002 | 0.002 | 0.003 | 0.003 | 0.004 |
| 5.88 | 0.001 | 0.002 | 0.002 | 0.002 | 0.003 | 0.003 |
| 6.12 | 0.001 | 0.002 | 0.002 | 0.002 | 0.002 | 0.003 |
| 6.38 | 0.001 | 0.001 | 0.001 | 0.002 | 0.002 | 0.002 |
| 6.62 | 0.001 | 0.001 | 0.001 | 0.001 | 0.002 | 0.002 |
| 6.88 | 0.001 | 0.001 | 0.001 | 0.001 | 0.001 | 0.001 |
| 7.12 | 0.002 | 0.001 | 0.001 | 0.001 | 0.001 | 0.001 |
| 7.38 | 0.001 | 0.001 | 0.001 | 0.001 | 0.001 | 0.001 |
| 7.62 | 0.000 | 0.001 | 0.001 | 0.001 | 0.001 | 0.001 |
| 7.88 | 0.000 | 0.000 | 0.000 | 0.000 | 0.001 | 0.001 |
| 8.12 | 0.000 | 0.000 | 0.000 | 0.000 | 0.001 | 0.001 |

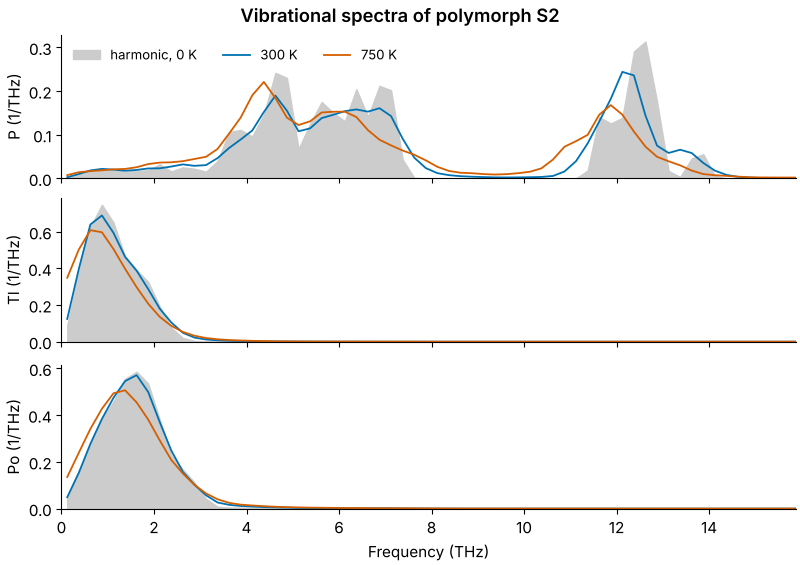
Each element's vibrational spectrum in polymorph S2, from its velocities at 300 and 750 K, over the harmonic spectrum of the same box at 0 K (grey). Each curve has an area of 1.

Each element's mean frequency is the first moment of its spectrum before smoothing, from 0.2 THz to a quarter above the highest harmonic mode. Broad tails count in it, so it can rise while the peaks fall. The table has it in THz, with the error from the scatter between parts of the run, as a root mean square over the temperatures, and its change from the harmonic one.

| Element | Harmonic | 300 K | 400 K | 525 K | 650 K | 750 K |
| --- | --- | --- | --- | --- | --- | --- |
| P | 7.61 | 7.78 ± 0.07 (+2.3%) | 7.25 ± 0.07 (−4.7%) | 7.02 ± 0.07 (−7.7%) | 7.11 ± 0.07 (−6.6%) | 7.08 ± 0.07 (−7.0%) |
| Tl | 1.13 | 1.16 ± 0.03 (+2.8%) | 1.10 ± 0.03 (−2.2%) | 1.11 ± 0.03 (−1.7%) | 1.08 ± 0.03 (−4.0%) | 1.10 ± 0.03 (−2.6%) |
| Po | 1.56 | 1.61 ± 0.01 (+3.0%) | 1.61 ± 0.01 (+3.3%) | 1.62 ± 0.01 (+4.1%) | 1.57 ± 0.01 (+0.7%) | 1.55 ± 0.01 (−0.8%) |
